# Carrier masses and polarons: K2Na2Ca10Ag3HgCl28, polymorph F1

The bands are VASP's, in r²SCAN, with a Hubbard U where the polymorph has one.

The nominal charges in K2Na2Ca10Ag3HgCl28 are K +1, Na +1, Ca +2, Ag +1, Hg +1 and Cl -1.

## Carrier masses and polarons of K2Na2Ca10Ag3HgCl28 (F1)

The values are those of state F1-1, which stands for the polymorph.

### The bands

The cell, in Å, is the one relaxed in r²SCAN+rVV10, with 46 atoms. Tensors below are in its Cartesian frame, directions in square brackets are the nearest short multiples of its vectors, within 8°, and k-points are fractions of its reciprocal vectors.

```
    8.7470    -0.0071     0.0124
   -1.9801    11.6678     0.0050
   -1.1080    -3.6928    11.4816
```

The density was found in r²SCAN without spin–orbit coupling, in VASP, with plane waves to 500 eV on a 3×3×3 mesh. rVV10, which serves the forces, is left out. No Hubbard term is added. No atom of the relaxed cell has over 0.4 μB. This run started from those small moments, and the cell ended with 1.0 μB. That state is kept at every temperature. That parts the two spins' edges by 770 meV for holes and over 1.2 eV for electrons. Once heat disorders the moments both spins would count alike, which can double a band's effective density of states and add up to (k/e) ln 2 to the size of its Seebeck coefficient.

VASP printed these iterations, with the energy, its change and the residuals:

```
       N       E                     dE             d eps       ncg     rms          rms(c)
DAV:   1     0.595353284838E+04    0.59535E+04   -0.17937E+05 15510   0.148E+03
DAV:   2     0.501596858621E+03   -0.54519E+04   -0.52647E+04 19485   0.730E+02
DAV:   3    -0.570905059477E+03   -0.10725E+04   -0.10392E+04 24480   0.331E+02
DAV:   4    -0.672896783142E+03   -0.10199E+03   -0.99581E+02 23955   0.124E+02
DAV:   5    -0.681979466925E+03   -0.90827E+01   -0.89291E+01 24480   0.331E+01
DAV:   6    -0.683163608672E+03   -0.11841E+01   -0.11639E+01 24225   0.100E+01    0.392E+01
DAV:   7    -0.531105490853E+03    0.15206E+03   -0.76367E+01 19425   0.358E+01    0.271E+01
DAV:   8    -0.525099057195E+03    0.60064E+01   -0.14638E+01 25950   0.130E+01    0.245E+01
DAV:   9    -0.522239854361E+03    0.28592E+01   -0.13531E+01 23520   0.110E+01    0.166E+01
DAV:  10    -0.522720860016E+03   -0.48101E+00   -0.34007E+00 24165   0.619E+00    0.629E+00
DAV:  11    -0.522617138843E+03    0.10372E+00   -0.69636E-01 24645   0.443E+00    0.211E+00
DAV:  12    -0.522625610913E+03   -0.84721E-02   -0.12912E-01 23070   0.113E+00    0.100E+00
DAV:  13    -0.522625987812E+03   -0.37690E-03   -0.14401E-02 23235   0.832E-01    0.618E-01
DAV:  14    -0.522624848543E+03    0.11393E-02   -0.10983E-02 21300   0.579E-01    0.258E-01
DAV:  15    -0.522623580562E+03    0.12680E-02   -0.53636E-03 22890   0.320E-01    0.157E-01
DAV:  16    -0.522622989324E+03    0.59124E-03   -0.38237E-03 23445   0.268E-01    0.113E-01
DAV:  17    -0.522622853074E+03    0.13625E-03   -0.13354E-03 20865   0.158E-01    0.921E-02
DAV:  18    -0.522622693778E+03    0.15930E-03   -0.19797E-04 12570   0.921E-02    0.588E-02
DAV:  19    -0.522622627910E+03    0.65868E-04   -0.55586E-04 15615   0.841E-02    0.341E-02
DAV:  20    -0.522622634798E+03   -0.68882E-05   -0.16609E-04 12330   0.584E-02    0.277E-02
DAV:  21    -0.522622640506E+03   -0.57076E-05   -0.78309E-05 10965   0.525E-02
   1 F= -.52262264E+03 E0= -.52262264E+03  d E =-.644700E-29  mag=     1.0002
```

Transport needs the bands' slopes within a few kT of each edge, which a uniform mesh smooths over where a valley is narrow. So the levels were found on a 6×4×4 mesh. No band bends sharply enough near an edge to need a finer spacing there. The mesh has 52 distinct k-points. 7 valence and 1 conduction levels come within 1.2 eV of the edges, and BoltzTraP2 fitted each by a Fourier series that reaches 94 Å in real space. The density, the levels and the fit took 3484 s on 60 CPUs (AMD EPYC).

These are the levels in eV that VASP returned at those k-points, beginning with the nearest to either edge. V1 is the highest valence level and C1 the lowest conduction level.

| k | V3 | V2 | V1 | C1 |
| --- | --- | --- | --- | --- |
| (0.5, 0, 0.5) | 1.9921 | 2.0120 | 2.7819 | 3.4325 |
| (0, 0, 0) | 1.8692 | 1.8962 | 2.6604 | 3.3177 |
| (0.5, 0, 0.25) | 1.9829 | 2.0030 | 2.7787 | 3.4299 |
| (0.5, 0.25, 0.5) | 1.9809 | 2.0030 | 2.7769 | 3.4300 |
| (0.5, 0, 0) | 1.9734 | 1.9938 | 2.7753 | 3.4273 |
| (0.5, 0.25, 0.25) | 1.9710 | 1.9935 | 2.7739 | 3.4283 |
| (0.5, 0.25, −0.25) | 1.9721 | 1.9945 | 2.7738 | 3.4276 |
| (0.5, 0.5, 0.5) | 1.9602 | 1.9888 | 2.7716 | 3.4275 |
| (0.5, 0.25, 0) | 1.9622 | 1.9849 | 2.7708 | 3.4259 |
| (0, 0.25, 0) | 1.9037 | 1.9262 | 2.6676 | 3.3289 |
| (0, 0, 0.25) | 1.8835 | 1.9108 | 2.6707 | 3.3292 |
| (0.5, 0.5, 0.25) | 1.9507 | 1.9796 | 2.7690 | 3.4262 |
| (0.5, 0.5, 0) | 1.9417 | 1.9706 | 2.7665 | 3.4248 |
| (0, 0.25, −0.25) | 1.9114 | 1.9344 | 2.6722 | 3.3335 |
| (0, 0.25, 0.25) | 1.9198 | 1.9414 | 2.6761 | 3.3389 |
| (0, 0.5, 0) | 1.9305 | 1.9481 | 2.6745 | 3.3398 |
| (0, 0, 0.5) | 1.8970 | 1.9246 | 2.6803 | 3.3400 |
| (0, 0.5, 0.25) | 1.9401 | 1.9578 | 2.6776 | 3.3431 |
| (0, 0.25, 0.5) | 1.9271 | 1.9492 | 2.6806 | 3.3433 |
| (0.333, 0, 0.5) | 1.9736 | 1.9923 | 2.7559 | 3.4095 |
| (0.167, 0, 0) | 1.9046 | 1.9260 | 2.6884 | 3.3458 |
| (0.333, −0.25, 0.5) | 1.9729 | 1.9920 | 2.7529 | 3.4083 |
| (0, 0.5, 0.5) | 1.9492 | 1.9670 | 2.6810 | 3.3467 |
| (0.333, 0, 0.25) | 1.9628 | 1.9818 | 2.7517 | 3.4062 |
| (0.333, 0.25, 0.5) | 1.9538 | 1.9759 | 2.7514 | 3.4087 |
| (0.333, 0, −0.25) | 1.9641 | 1.9827 | 2.7502 | 3.4039 |
| (0.333, 0.25, 0.25) | 1.9437 | 1.9660 | 2.7483 | 3.4073 |
| (0.167, −0.25, 0) | 1.9284 | 1.9465 | 2.6912 | 3.3513 |
| (0.333, 0.5, 0.5) | 1.9495 | 1.9735 | 2.7482 | 3.4075 |
| (0.333, −0.25, −0.25) | 1.9638 | 1.9824 | 2.7482 | 3.4044 |
| (0.333, −0.25, 0.25) | 1.9623 | 1.9815 | 2.7478 | 3.4041 |
| (0.333, 0.25, −0.25) | 1.9447 | 1.9666 | 2.7472 | 3.4046 |
| (0.167, 0, −0.25) | 1.9197 | 1.9406 | 2.6965 | 3.3536 |
| (0.333, 0, 0) | 1.9532 | 1.9720 | 2.7458 | 3.4005 |
| (0.333, 0.5, −0.25) | 1.9402 | 1.9636 | 2.7452 | 3.4052 |
| (0.333, 0.5, 0.25) | 1.9405 | 1.9644 | 2.7445 | 3.4053 |
| (0.167, 0.25, 0) | 1.8885 | 1.9142 | 2.6928 | 3.3552 |
| (0.333, 0.25, 0) | 1.9349 | 1.9567 | 2.7441 | 3.4033 |
| (0.167, 0, 0.25) | 1.9160 | 1.9376 | 2.6975 | 3.3559 |
| (0.333, −0.25, 0) | 1.9530 | 1.9718 | 2.7430 | 3.4002 |
| (0.167, −0.25, 0.25) | 1.9370 | 1.9557 | 2.6965 | 3.3567 |
| (0.167, 0.25, −0.25) | 1.8977 | 1.9238 | 2.6970 | 3.3579 |
| (0.333, 0.5, 0) | 1.9315 | 1.9545 | 2.7416 | 3.4031 |
| (0.167, −0.25, −0.25) | 1.9426 | 1.9605 | 2.6998 | 3.3598 |
| (0.167, 0.5, 0) | 1.9285 | 1.9462 | 2.6956 | 3.3606 |
| (0.167, 0.25, 0.25) | 1.9026 | 1.9277 | 2.6990 | 3.3625 |
| (0.167, 0, 0.5) | 1.9308 | 1.9520 | 2.7052 | 3.3633 |
| (0.167, 0.5, 0.25) | 1.9376 | 1.9557 | 2.6982 | 3.3634 |
| (0.167, 0.5, −0.25) | 1.9377 | 1.9561 | 2.7002 | 3.3641 |
| (0.167, −0.25, 0.5) | 1.9509 | 1.9693 | 2.7050 | 3.3650 |
| (0.167, 0.25, 0.5) | 1.9111 | 1.9368 | 2.7032 | 3.3652 |
| (0.167, 0.5, 0.5) | 1.9464 | 1.9652 | 2.7030 | 3.3671 |

BoltzTraP2 returned 2.7818 eV for the valence band's top and 3.3177 eV for the conduction band's bottom. Their difference is a gap of 0.536 eV, against 0.528 eV in the run that relaxed the cell, which had rVV10 and other settings. The gap is left as it is, with no hybrid's correction.

A series can swing between its points, so 40 further k-points beside the edges were calculated and kept out of the fit:

| k | V1 calculated | V1 fitted | C1 calculated | C1 fitted |
| --- | --- | --- | --- | --- |
| (−0.007, 0.007, −0.018) | 2.6605 | 2.6605 | 3.3179 | 3.3178 |
| (0.019, −0.039, −0.013) | 2.6610 | 2.6611 | 3.3185 | 3.3185 |
| (−0.047, −0.024, 0.048) | 2.6633 | 2.6634 | 3.3207 | 3.3208 |
| (0.038, −0.102, 0.088) | 2.6640 | 2.6642 | 3.3220 | 3.3222 |
| (−0.007, 0.007, 0.232) | 2.6697 | 2.6697 | 3.3281 | 3.3281 |
| (0.019, −0.039, 0.237) | 2.6699 | 2.6699 | 3.3283 | 3.3283 |
| (−0.047, −0.024, 0.298) | 2.6754 | 2.6754 | 3.3340 | 3.3340 |
| (0.038, −0.102, 0.338) | 2.6767 | 2.6767 | 3.3361 | 3.3361 |
| (−0.007, 0.257, −0.018) | 2.6677 | 2.6677 | 3.3290 | 3.3291 |
| (0.019, 0.211, −0.013) | 2.6662 | 2.6663 | 3.3266 | 3.3267 |
| (−0.047, 0.226, 0.048) | 2.6693 | 2.6694 | 3.3298 | 3.3299 |
| (0.038, 0.148, 0.088) | 2.6673 | 2.6674 | 3.3270 | 3.3272 |
| (−0.007, 0.257, 0.232) | 2.6757 | 2.6756 | 3.3384 | 3.3384 |
| (0.019, 0.211, 0.237) | 2.6750 | 2.6749 | 3.3370 | 3.3370 |
| (−0.047, 0.226, 0.298) | 2.6798 | 2.6797 | 3.3415 | 3.3415 |
| (0.038, 0.148, 0.338) | 2.6790 | 2.6791 | 3.3403 | 3.3404 |
| (−0.007, 0.257, −0.268) | 2.6731 | 2.6731 | 3.3346 | 3.3346 |
| (0.019, 0.211, −0.263) | 2.6724 | 2.6724 | 3.3329 | 3.3330 |
| (−0.047, 0.226, −0.202) | 2.6716 | 2.6717 | 3.3320 | 3.3321 |
| (0.038, 0.148, −0.162) | 2.6677 | 2.6678 | 3.3266 | 3.3268 |
| (0.493, 0.007, −0.018) | 2.7753 | 2.7752 | 3.4272 | 3.4273 |
| (−0.481, −0.039, −0.013) | 2.7748 | 2.7748 | 3.4269 | 3.4269 |
| (0.453, −0.024, 0.048) | 2.7729 | 2.7728 | 3.4251 | 3.4251 |
| (−0.462, −0.102, 0.088) | 2.7732 | 2.7731 | 3.4258 | 3.4258 |
| (0.493, 0.007, 0.232) | 2.7783 | 2.7783 | 3.4296 | 3.4296 |
| (−0.481, −0.039, 0.237) | 2.7777 | 2.7778 | 3.4291 | 3.4291 |
| (0.453, −0.024, 0.298) | 2.7775 | 2.7775 | 3.4288 | 3.4288 |
| (−0.462, −0.102, 0.338) | 2.7777 | 2.7776 | 3.4291 | 3.4291 |
| (0.493, 0.007, 0.482) | 2.7819 | 2.7818 | 3.4324 | 3.4324 |
| (−0.481, −0.039, 0.487) | 2.7814 | 2.7813 | 3.4320 | 3.4321 |
| (0.453, −0.024, −0.452) | 2.7794 | 2.7793 | 3.4302 | 3.4302 |
| (−0.462, −0.102, −0.412) | 2.7790 | 2.7789 | 3.4306 | 3.4306 |
| (0.493, 0.257, 0.232) | 2.7733 | 2.7733 | 3.4281 | 3.4280 |
| (−0.481, 0.211, 0.237) | 2.7743 | 2.7744 | 3.4280 | 3.4280 |
| (0.453, 0.226, 0.298) | 2.7733 | 2.7733 | 3.4277 | 3.4277 |
| (−0.462, 0.148, 0.338) | 2.7768 | 2.7768 | 3.4290 | 3.4289 |
| (0.493, 0.257, 0.482) | 2.7765 | 2.7766 | 3.4299 | 3.4299 |
| (−0.481, 0.211, 0.487) | 2.7779 | 2.7778 | 3.4303 | 3.4303 |
| (0.453, 0.226, −0.452) | 2.7751 | 2.7750 | 3.4283 | 3.4283 |
| (−0.462, 0.148, −0.412) | 2.7782 | 2.7782 | 3.4298 | 3.4297 |

Over all the bands, weighted by how near each level is to its edge, the root mean square miss is 0.1 meV. The series doesn't overshoot the calculated edges.

### Valleys and band edges

A valley is a minimum of a band's distance from the gap. Minima with a barrier of under 15 meV between them count as one valley, which is placed at a point of symmetry if it holds one, and its depth is that of its lowest point. These lie within 0.3 eV of their edge. Copies are those that symmetry makes, less any that are joined in that way, and more copies or bands hold more carriers at the same energy. Each band here holds one electron to a cell, since the two spins are counted apart.

| Carriers | k | Depth (eV) | Copies | Bands |
| --- | --- | --- | --- | --- |
| holes | (0.5, 0, 0.5) | 0.000 | 1 | 1 |
| electrons | (0, 0, 0) | 0.000 | 1 | 1 |

The highest valence band is 0.12 eV wide among the calculated points, and the lowest conduction band 0.11 eV.

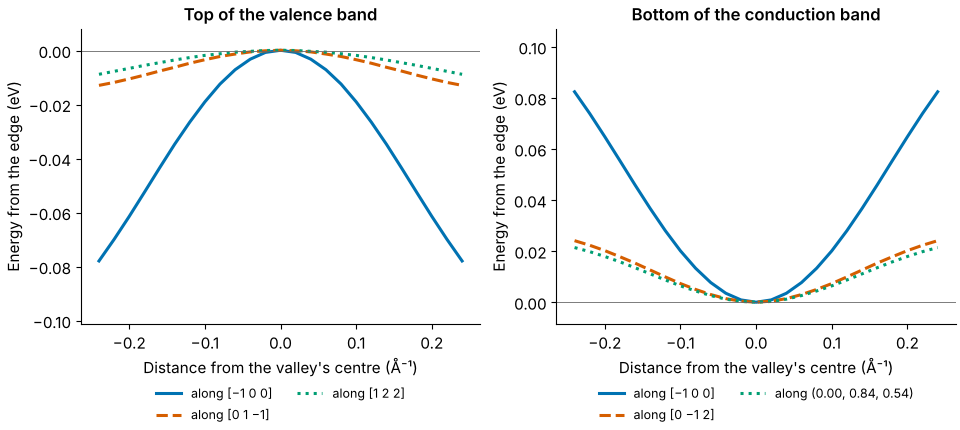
The interpolated bands of K2Na2Ca10Ag3HgCl28 (F1) near each edge, in r²SCAN, along the three principal axes of that side's conductivity. Thick lines are the band at the edge, and thin ones any of the next three that come into view. The two panels have their own scales.

The band at the holes' edge, in eV from that edge, through k = (0.5, 0, 0.5):

| Distance (Å⁻¹) | Along [−1 0 0] | Along [0 1 −1] | Along [1 2 2] |
| --- | --- | --- | --- |
| −0.24 | −0.0779 | −0.0129 | −0.0088 |
| −0.22 | −0.0699 | −0.0118 | −0.0077 |
| −0.20 | −0.0614 | −0.0105 | −0.0066 |
| −0.18 | −0.0525 | −0.0091 | −0.0055 |
| −0.16 | −0.0435 | −0.0076 | −0.0045 |
| −0.14 | −0.0347 | −0.0062 | −0.0035 |
| −0.12 | −0.0265 | −0.0047 | −0.0026 |
| −0.10 | −0.0190 | −0.0034 | −0.0018 |
| −0.08 | −0.0124 | −0.0022 | −0.0012 |
| −0.06 | −0.0071 | −0.0013 | −0.0006 |
| −0.04 | −0.0032 | −0.0005 | −0.0003 |
| −0.02 | −0.0007 | −0.0001 | 0.0000 |
| 0.00 | 0.0001 | 0.0001 | 0.0001 |
| 0.02 | −0.0007 | −0.0001 | 0.0000 |
| 0.04 | −0.0032 | −0.0005 | −0.0003 |
| 0.06 | −0.0071 | −0.0013 | −0.0006 |
| 0.08 | −0.0124 | −0.0022 | −0.0012 |
| 0.10 | −0.0190 | −0.0034 | −0.0018 |
| 0.12 | −0.0265 | −0.0047 | −0.0026 |
| 0.14 | −0.0347 | −0.0062 | −0.0035 |
| 0.16 | −0.0435 | −0.0076 | −0.0045 |
| 0.18 | −0.0525 | −0.0091 | −0.0055 |
| 0.20 | −0.0614 | −0.0105 | −0.0066 |
| 0.22 | −0.0699 | −0.0118 | −0.0077 |
| 0.24 | −0.0779 | −0.0129 | −0.0088 |

Its rise is its mean move away from the gap at ±0.04 Å⁻¹, and a parabola has m/mₑ = 3.81 eV Å² × k² over that rise. These masses are the fitted series' at this one point, and the next section's average over all the warm carriers.

| Along | Rise (meV) | Mass (mₑ) |
| --- | --- | --- |
| [−1 0 0] | 3.30 | 1.8 |
| [0 1 −1] | 0.60 | 10 |
| [1 2 2] | 0.40 | 15 |

The band at the electrons' edge, in eV from that edge, through k = (0, 0, 0):

| Distance (Å⁻¹) | Along [−1 0 0] | Along [0 −1 2] | Along (0.00, 0.84, 0.54) |
| --- | --- | --- | --- |
| −0.24 | 0.0824 | 0.0241 | 0.0214 |
| −0.22 | 0.0739 | 0.0223 | 0.0198 |
| −0.20 | 0.0648 | 0.0202 | 0.0179 |
| −0.18 | 0.0554 | 0.0178 | 0.0158 |
| −0.16 | 0.0459 | 0.0153 | 0.0135 |
| −0.14 | 0.0367 | 0.0126 | 0.0111 |
| −0.12 | 0.0280 | 0.0099 | 0.0087 |
| −0.10 | 0.0201 | 0.0073 | 0.0064 |
| −0.08 | 0.0133 | 0.0050 | 0.0044 |
| −0.06 | 0.0077 | 0.0030 | 0.0026 |
| −0.04 | 0.0035 | 0.0014 | 0.0012 |
| −0.02 | 0.0009 | 0.0004 | 0.0003 |
| 0.00 | 0.0000 | 0.0000 | 0.0000 |
| 0.02 | 0.0009 | 0.0004 | 0.0003 |
| 0.04 | 0.0035 | 0.0014 | 0.0012 |
| 0.06 | 0.0077 | 0.0030 | 0.0026 |
| 0.08 | 0.0133 | 0.0050 | 0.0044 |
| 0.10 | 0.0201 | 0.0073 | 0.0064 |
| 0.12 | 0.0280 | 0.0099 | 0.0087 |
| 0.14 | 0.0367 | 0.0126 | 0.0111 |
| 0.16 | 0.0459 | 0.0153 | 0.0135 |
| 0.18 | 0.0554 | 0.0178 | 0.0158 |
| 0.20 | 0.0648 | 0.0202 | 0.0179 |
| 0.22 | 0.0739 | 0.0223 | 0.0198 |
| 0.24 | 0.0824 | 0.0241 | 0.0214 |

Its rises and masses are found in the same way.

| Along | Rise (meV) | Mass (mₑ) |
| --- | --- | --- |
| [−1 0 0] | 3.50 | 1.7 |
| [0 −1 2] | 1.40 | 4.4 |
| (0.00, 0.84, 0.54) | 1.20 | 5.1 |

### Effective masses

The mass that counts for conduction averages over every valley and band that the carriers occupy. With one time τ between collisions, σ = ne²τ/m, so the calculated σ/τ and n give the tensor 1/m without any knowledge of τ.

For holes at 300 K, BoltzTraP2 returned these densities and conductivities, with σ/τ in 10¹⁶ S/(m s):

| Fermi level into the band (eV) | Holes per cm³ | xx | xy | xz | yy | yz | zz |
| --- | --- | --- | --- | --- | --- | --- | --- |
| −0.250 | 1.24×10¹⁶ | 0.0124 | 0.0000 | 0.0000 | 0.0002 | −0.0001 | 0.0002 |
| −0.230 | 2.68×10¹⁶ | 0.0268 | −0.0001 | 0.0000 | 0.0005 | −0.0001 | 0.0004 |
| −0.210 | 5.81×10¹⁶ | 0.0581 | −0.0002 | 0.0000 | 0.0010 | −0.0002 | 0.0008 |
| −0.190 | 1.26×10¹⁷ | 0.1260 | −0.0005 | 0.0000 | 0.0022 | −0.0005 | 0.0018 |
| −0.170 | 2.73×10¹⁷ | 0.2730 | −0.0010 | 0.0000 | 0.0047 | −0.0011 | 0.0040 |
| −0.150 | 5.91×10¹⁷ | 0.5911 | −0.0021 | −0.0001 | 0.0103 | −0.0024 | 0.0086 |
| −0.130 | 1.28×10¹⁸ | 1.2783 | −0.0046 | −0.0001 | 0.0221 | −0.0052 | 0.0185 |
| −0.110 | 2.76×10¹⁸ | 2.7575 | −0.0098 | −0.0003 | 0.0476 | −0.0112 | 0.0398 |
| −0.090 | 5.94×10¹⁸ | 5.9148 | −0.0209 | −0.0005 | 0.1012 | −0.0239 | 0.0853 |
| −0.070 | 1.26×10¹⁹ | 12.5380 | −0.0436 | −0.0008 | 0.2107 | −0.0504 | 0.1799 |
| −0.050 | 2.64×10¹⁹ | 25.9391 | −0.0873 | −0.0005 | 0.4201 | −0.1030 | 0.3685 |
| −0.030 | 5.33×10¹⁹ | 51.1867 | −0.1614 | 0.0037 | 0.7713 | −0.1984 | 0.7153 |

Between those rows, the 1.0×10¹⁷ holes per cm³ of a net doping of 10¹⁷ have this σ/τ, in the same unit:

```
    0.100282    -0.000360    -0.000012
   -0.000360     0.001742    -0.000408
   -0.000012    -0.000408     0.001452
```

Dividing by ne²/mₑ = 0.2826, also in that unit, gives 1/m in 1/mₑ:

```
    0.35488    -0.00127    -0.00004
   -0.00127     0.00616    -0.00145
   -0.00004    -0.00145     0.00514
```

Its principal masses are 2.8 along [1 0 0], over 30 along [0 1 −1] and over 30 along [1 2 2]. The conductivity mass of grains side by side is their harmonic mean, 8.19 mₑ. The Fermi level lies 0.196 eV from the edge, inside the gap, where one parabolic band of free electrons would hold 1.28×10¹⁶ per cm³. The density-of-states mass is therefore (1.00×10¹⁷/1.28×10¹⁶)^(2/3) = 3.94 mₑ.

With four different tenths of the k-points left out of the fit, though never the two at the edges, the conductivity mass is 8.203, 8.198, 8.198 and 8.205. Its largest change, 0.012 mₑ, is taken as the error from the sampling.

For electrons at 300 K, BoltzTraP2 returned these densities and conductivities, with σ/τ in 10¹⁶ S/(m s):

| Fermi level into the band (eV) | Electrons per cm³ | xx | xy | xz | yy | yz | zz |
| --- | --- | --- | --- | --- | --- | --- | --- |
| −0.246 | 1.06×10¹⁶ | 0.0094 | 0.0000 | 0.0000 | 0.0005 | −0.0001 | 0.0005 |
| −0.226 | 2.29×10¹⁶ | 0.0203 | 0.0000 | 0.0000 | 0.0010 | −0.0002 | 0.0012 |
| −0.206 | 4.97×10¹⁶ | 0.0440 | 0.0000 | 0.0000 | 0.0022 | −0.0004 | 0.0026 |
| −0.186 | 1.08×10¹⁷ | 0.0954 | 0.0000 | −0.0001 | 0.0048 | −0.0008 | 0.0055 |
| −0.166 | 2.34×10¹⁷ | 0.2066 | −0.0001 | −0.0002 | 0.0105 | −0.0017 | 0.0120 |
| −0.146 | 5.06×10¹⁷ | 0.4474 | −0.0002 | −0.0005 | 0.0226 | −0.0037 | 0.0260 |
| −0.126 | 1.09×10¹⁸ | 0.9679 | −0.0005 | −0.0010 | 0.0489 | −0.0081 | 0.0562 |
| −0.106 | 2.37×10¹⁸ | 2.0890 | −0.0011 | −0.0022 | 0.1050 | −0.0174 | 0.1208 |
| −0.086 | 5.09×10¹⁸ | 4.4859 | −0.0023 | −0.0046 | 0.2236 | −0.0372 | 0.2573 |
| −0.066 | 1.09×10¹⁹ | 9.5319 | −0.0048 | −0.0095 | 0.4664 | −0.0782 | 0.5376 |
| −0.046 | 2.28×10¹⁹ | 19.8182 | −0.0094 | −0.0179 | 0.9335 | −0.1589 | 1.0799 |
| −0.026 | 4.65×10¹⁹ | 39.4984 | −0.0170 | −0.0295 | 1.7254 | −0.3025 | 2.0116 |
| −0.006 | 8.94×10¹⁹ | 73.0304 | −0.0259 | −0.0355 | 2.7810 | −0.5139 | 3.2939 |

Between those rows, the 1.0×10¹⁷ electrons per cm³ of a net doping of 10¹⁷ have this σ/τ, in the same unit:

```
    0.088727    -0.000046    -0.000095
   -0.000046     0.004493    -0.000743
   -0.000095    -0.000743     0.005163
```

Dividing by ne²/mₑ = 0.2826, also in that unit, gives 1/m in 1/mₑ:

```
    0.31399    -0.00016    -0.00034
   -0.00016     0.01590    -0.00263
   -0.00034    -0.00263     0.01827
```

Its principal masses are 3.2 along [1 0 0], over 30 along [0 −1 2] and over 30 along (0.00, 0.84, 0.54). The conductivity mass of grains side by side is their harmonic mean, 8.62 mₑ. The Fermi level lies 0.188 eV from the edge, inside the gap, where one parabolic band of free electrons would hold 1.76×10¹⁶ per cm³. The density-of-states mass is therefore (1.00×10¹⁷/1.76×10¹⁶)^(2/3) = 3.19 mₑ.

With four different tenths of the k-points left out of the fit, though never the two at the edges, the conductivity mass is 8.615, 8.626, 8.621 and 8.626. Its largest change, 0.0093 mₑ, is taken as the error from the sampling. BoltzTraP2's four fits and sums, for both carriers, took 4 s on 4 CPUs (AMD EPYC).

Hotter carriers reach further from the edge, where a band is no longer a parabola and other valleys begin:

| Carriers | T (K) | Lightest | Middle | Heaviest | Conductivity mass | Density-of-states mass |
| --- | --- | --- | --- | --- | --- | --- |
| holes | 300 | 2.82 | over 30 | over 30 | 8.19 | 3.94 |
| holes | 600 | 4.52 | over 30 | over 30 | 13.2 | 2.86 |
| holes | 900 | 6.53 | over 30 | over 30 | 19.1 | 2.25 |
| electrons | 300 | 3.18 | over 30 | over 30 | 8.62 | 3.19 |
| electrons | 600 | 5.25 | over 30 | over 30 | 14.7 | 2.60 |
| electrons | 900 | 7.63 | over 30 | over 30 | 21.6 | 2.12 |

### Polarons

A carrier in a polar crystal polarises the ions round it, and drags that cloud along. The coupling comes from the gap between the electronic permittivity ε∞ and the static one ε₀, which were calculated with the infrared response:

```
    2.945    -0.005     0.006
   -0.005     2.924     0.009
    0.006     0.009     2.895
```

```
    7.669     0.104     0.221
    0.104     7.478    -0.253
    0.221    -0.253     9.643
```

For long waves along x, y and z the longitudinal modes are the zeros of ε(ω), and each contributes a part of 1/ε∞ − 1/ε₀, here divided by three for the mean over the directions. The strongest are:

| Wave along | Energy (meV) | Frequency (THz) | Part of 1/ε∞ − 1/ε₀ |
| --- | --- | --- | --- |
| x | 37.8 | 9.15 | 0.0425 |
| y | 38.0 | 9.19 | 0.0420 |
| z | 38.1 | 9.21 | 0.0413 |
| y | 29.2 | 7.05 | 0.0041 |
| z | 6.9 | 1.67 | 0.0027 |
| z | 23.0 | 5.56 | 0.0024 |
| z | 3.9 | 0.94 | 0.0023 |
| z | 21.4 | 5.18 | 0.0023 |
| y | 28.9 | 6.98 | 0.0019 |
| z | 5.5 | 1.33 | 0.0019 |
| z | 14.1 | 3.41 | 0.0019 |
| z | 21.9 | 5.29 | 0.0016 |
| x | 28.7 | 6.93 | 0.0016 |
| z | 8.6 | 2.08 | 0.0014 |
| y | 6.8 | 1.65 | 0.0013 |
| y | 22.0 | 5.32 | 0.0013 |
| y | 7.6 | 1.83 | 0.0013 |
| y | 17.0 | 4.11 | 0.0013 |
| z | 34.7 | 8.40 | 0.0013 |
| x | 18.0 | 4.34 | 0.0012 |
| x | 14.1 | 3.42 | 0.0011 |
| z | 20.0 | 4.83 | 0.0011 |
| x | 11.6 | 2.81 | 0.0010 |
| z | 7.2 | 1.74 | 0.0009 |

All of them add up to 0.2197. They are replaced by the one phonon that a slow carrier would absorb as often, which is 23.5 meV at 300 K.

For holes, with their conductivity mass at 300 K, Fröhlich's coupling is α = (1/ε∞ − 1/ε₀) √(m Ry/ħω) = 0.2197 × √(8.19 × 13.606/0.0235) = 15.13. Feynman's model ties the carrier by a spring to a second particle that stands for the cloud, and chooses its two frequencies v and w, in units of ω, to make the energy least. At 0 K they are 30.65 and 1.07, which binds the polaron by 638 meV. At 300 K the free energy is least for 35.68 and 2.33. The length √(ħ/mω) is 6.3 Å, so the radius is 6.3 × √(3v/(2(v² − w²))) = 1.3 Å. That is under 5 Å, no more than a few bonds, so the continuum fails: its binding isn't to be believed, and its mass and mobility aren't given. Such a carrier is likely to trap itself on one site and move by hopping.

For electrons, with their conductivity mass at 300 K, Fröhlich's coupling is α = (1/ε∞ − 1/ε₀) √(m Ry/ħω) = 0.2197 × √(8.62 × 13.606/0.0235) = 15.52. Feynman's model ties the carrier by a spring to a second particle that stands for the cloud, and chooses its two frequencies v and w, in units of ω, to make the energy least. At 0 K they are 32.33 and 1.07, which binds the polaron by 668 meV. At 300 K the free energy is least for 37.31 and 2.27. The length √(ħ/mω) is 6.1 Å, so the radius is 6.1 × √(3v/(2(v² − w²))) = 1.2 Å. That is under 5 Å, no more than a few bonds, so the continuum fails: its binding isn't to be believed, and its mass and mobility aren't given. Such a carrier is likely to trap itself on one site and move by hopping.

| Carriers | T (K) | Phonon (meV) | α | v | w | Radius (Å) |
| --- | --- | --- | --- | --- | --- | --- |
| holes | 300 | 23.5 | 15.13 | 35.68 | 2.33 | 1.3 |
| holes | 600 | 23.6 | 15.09 | 40.51 | 6.17 | 1.2 |
| holes | 900 | 23.6 | 15.12 | 46.92 | 11.35 | 1.2 |
| electrons | 300 | 23.5 | 15.52 | 37.31 | 2.27 | 1.2 |
| electrons | 600 | 23.6 | 15.48 | 42.02 | 5.99 | 1.2 |
| electrons | 900 | 23.6 | 15.50 | 48.31 | 11.07 | 1.1 |

The model takes one round, parabolic band, with its mass at 300 K in every row, and one phonon, and leaves out the short-range pull of the lattice, which can trap a carrier even where the radius is large.

### The undoped crystal, and its dopants

A band holds carriers as N = 2(m kT/2πħ²)^(3/2) levels at its edge would, with m the density-of-states mass above. Heat then excites nᵢ = √(N_c N_v) exp(−E_g/2kT) of each kind. The gap is 0.536 eV, as these bands have it, with no hybrid's correction, which may make nᵢ too high, and is kept at its value for atoms at rest.

| T (K) | N_c (per cm³) | N_v (per cm³) | E_g/2kT | nᵢ (per cm³) | Fermi level above the valence top (eV) |
| --- | --- | --- | --- | --- | --- |
| 300 | 1.43×10²⁰ | 1.96×10²⁰ | 10.36 | 5.28×10¹⁵ | 0.272 |
| 600 | 2.98×10²⁰ | 3.44×10²⁰ | 5.18 | 1.80×10¹⁸ | 0.272 |
| 900 | 4.03×10²⁰ | 4.41×10²⁰ | 3.45 | 1.33×10¹⁹ | 0.271 |

A singly charged acceptor that kept the band's shape would hold one of its holes as a hydrogen atom does. With the mean static permittivity of 8.264, it is bound by 13.606 eV × 8.19/8.264² = 1630 meV, at a radius of 0.529 Å × 8.264/8.19 = 0.53 Å. That is under 5 Å, too small for this picture, so the real level depends on the dopant and is likely to be deep.

A singly charged donor that kept the band's shape would hold one of its electrons as a hydrogen atom does. With the mean static permittivity of 8.264, it is bound by 13.606 eV × 8.62/8.264² = 1720 meV, at a radius of 0.529 Å × 8.264/8.62 = 0.51 Å. That is under 5 Å, too small for this picture, so the real level depends on the dopant and is likely to be deep.

### Limits

A mass's error bar is its largest change when a tenth of the k-points is left out of the fit. That covers the sampling alone, and not the functional or the model. Any open shell's filling is the one in which the run settled, and wasn't compared with others. No Boltzmann mobility is given. Moments that heat has disordered would scatter the carriers and change their bands, which this calculation leaves out. Whether the crystal can be doped is a question for its defects.
